# Thermal conductivity of the lattice: Co3Mo5F26, polymorph F1

The DFT runs are in VASP (r²SCAN+rVV10).

The nominal charges in Co3Mo5F26 are Co +2, Mo +4 and F -1.

The phonons here are calculated in the learned interatomic potential that was used for the structure search.

Phonons carry heat in two ways. Each mode travels as a particle until it is scattered, which gives κ = Σ c·v·v·τ/V from its heat capacity c, group velocity v and lifetime τ. Where branches lie closer together than their widths, heat also passes between them like a wave. That second part, the coherence, comes from the terms of the Green–Kubo formula that join two different branches at one wave vector, each weighted by a Lorentzian of their difference in frequency with the sum of their widths. It is negligible in simple crystals, but its share grows with temperature, and it can dominate in large or soft cells. Both need the modes' widths, and so the cubic part of the energy.

Polymorph F1's values are those of ordering F1-1 (P-1, 34 atoms) alone. It stands for 100% of the weight at 300 K, which is its own and that of any other orderings that weren't calculated and are assigned to it. It is periodic, so disorder among the sites isn't included.

## Polymorph F1

The structure (34 atoms in the primitive cell) is at rest in the potential, and its harmonic constants come from a supercell of 2890 atoms.

### How anharmonic it is

Six supercells were drawn at each temperature from the harmonic phonons' own distribution of displacements, with zero-point motion and without modes under 0.3 THz. The measure is the rms of the force that the harmonic constants miss, over the rms of the whole force. The test's supercell is smaller than the phonons', and has harmonic constants of its own. Perturbation theory is taken here to be rough where that passes 0.4.

| T (K) | All atoms | F | Co | Mo |
| --- | --- | --- | --- | --- |
| 100 | 0.202 | 0.214 | 0.255 | 0.178 |
| 300 | 0.285 | 0.300 | 0.324 | 0.257 |
| 600 | 0.383 | 0.410 | 0.420 | 0.337 |

### Third-order force constants

Each atom of the primitive cell was moved by ±0.03 Å along each axis, together with each atom within 5.07 Å of it, in a supercell of 136 atoms. That took 50,400 supercells. From the force F on a third atom, Φ = −[F(+,+) − F(+,−) − F(−,+) + F(−,−)]/(4h²), where h is the step. The constants were kept for the 27,406 ordered sets of three atoms, the first in the primitive cell, that all lie within that range of one another. They should not depend on the order of the three, and averaging over the orders changed them by 0.35%. They should also sum to zero over any one atom, since moving the whole crystal costs nothing. The cut-off breaks that rule slightly, and restoring it changed them by 1.72%.

### Widths

A mode decays into two others, or merges with one, at a rate given by the golden rule, and its width is that rate over 2π. The sum runs over a mesh of 144 wave vectors, of which 74 are distinct, with tetrahedra for the conservation of energy. Natural isotopes add a width that doesn't depend on temperature. Widths here are full widths in THz, and a lifetime is τ = 1/(2π × width). These are the optical modes at Γ. The rule fails for a mode that is wider than its frequency, and overstates the isotopes' width in a flat branch. No separate long-range electric term is added to the phonons, so the splitting of longitudinal from transverse optical modes is missing at Γ and rough near it.

| Mode | THz | Width at 100 K | 300 K | 600 K | From isotopes | Lifetime at 300 K (ps) |
| --- | --- | --- | --- | --- | --- | --- |
| 4 | 1.55 | 0.0087 | 0.0352 | 0.0730 | 0.0001 | 4.51 |
| 5 | 1.59 | 0.0064 | 0.0258 | 0.0535 | 0.0003 | 6.10 |
| 6 | 2.00 | 0.0101 | 0.0414 | 0.0860 | 0.0003 | 3.82 |
| 7 | 2.04 | 0.0120 | 0.0494 | 0.1030 | 0.0004 | 3.20 |
| 8 | 2.34 | 0.0171 | 0.0767 | 0.1628 | 0.0005 | 2.06 |
| 9 | 2.48 | 0.0139 | 0.0609 | 0.1282 | 0.0007 | 2.58 |
| 10 | 2.53 | 0.0140 | 0.0613 | 0.1286 | 0.0006 | 2.57 |
| 11 | 2.74 | 0.0103 | 0.0429 | 0.0895 | 0.0007 | 3.66 |
| 12 | 2.90 | 0.0126 | 0.0506 | 0.1051 | 0.0005 | 3.11 |
| 13 | 3.16 | 0.0267 | 0.1133 | 0.2363 | 0.0001 | 1.40 |
| 14 | 3.27 | 0.0236 | 0.1007 | 0.2107 | 0.0001 | 1.58 |
| 15 | 3.30 | 0.0196 | 0.0866 | 0.1820 | 0.0001 | 1.84 |
| 16 | 3.44 | 0.0277 | 0.1164 | 0.2430 | 0.0000 | 1.37 |
| 17 | 3.56 | 0.0226 | 0.0924 | 0.1925 | 0.0001 | 1.72 |
| 18 | 3.70 | 0.0324 | 0.1290 | 0.2678 | 0.0001 | 1.23 |
| 19 | 3.90 | 0.0289 | 0.1156 | 0.2403 | 0.0000 | 1.38 |
| 20 | 3.91 | 0.0288 | 0.1219 | 0.2548 | 0.0001 | 1.30 |
| 21 | 4.00 | 0.0412 | 0.1836 | 0.3875 | 0.0000 | 0.867 |
| 22 | 4.02 | 0.0225 | 0.0926 | 0.1936 | 0.0001 | 1.72 |
| 23 | 4.06 | 0.0324 | 0.1371 | 0.2872 | 0.0000 | 1.16 |
| 24 | 4.35 | 0.0432 | 0.1669 | 0.3463 | 0.0001 | 0.953 |
| 25 | 4.51 | 0.0314 | 0.1199 | 0.2486 | 0.0001 | 1.33 |
| 26 | 4.57 | 0.0358 | 0.1496 | 0.3125 | 0.0002 | 1.06 |
| 27 | 4.71 | 0.0332 | 0.1329 | 0.2763 | 0.0002 | 1.20 |
| 28 | 4.82 | 0.0379 | 0.1433 | 0.2966 | 0.0001 | 1.11 |
| 29 | 4.84 | 0.0372 | 0.1358 | 0.2801 | 0.0002 | 1.17 |
| 30 | 4.94 | 0.0313 | 0.1120 | 0.2305 | 0.0002 | 1.42 |
| 31 | 4.98 | 0.0420 | 0.1745 | 0.3654 | 0.0001 | 0.912 |
| 32 | 5.18 | 0.0347 | 0.1273 | 0.2629 | 0.0004 | 1.25 |
| 33 | 5.21 | 0.0458 | 0.1516 | 0.3097 | 0.0002 | 1.05 |
| 34 | 5.26 | 0.0409 | 0.1440 | 0.2961 | 0.0000 | 1.11 |
| 35 | 5.37 | 0.0477 | 0.1702 | 0.3512 | 0.0004 | 0.933 |
| 36 | 5.47 | 0.0380 | 0.1515 | 0.3160 | 0.0001 | 1.05 |
| 37 | 5.52 | 0.0308 | 0.1106 | 0.2284 | 0.0001 | 1.44 |
| 38 | 5.52 | 0.0341 | 0.1299 | 0.2707 | 0.0001 | 1.22 |
| 39 | 5.69 | 0.0558 | 0.1937 | 0.3982 | 0.0002 | 0.821 |
| 40 | 5.77 | 0.0447 | 0.1493 | 0.3050 | 0.0002 | 1.06 |
| 41 | 6.01 | 0.0511 | 0.1777 | 0.3644 | 0.0003 | 0.894 |
| 42 | 6.17 | 0.0465 | 0.1547 | 0.3168 | 0.0003 | 1.03 |
| 43 | 6.17 | 0.0442 | 0.1498 | 0.3087 | 0.0004 | 1.06 |
| 44 | 6.24 | 0.0405 | 0.1444 | 0.2996 | 0.0004 | 1.10 |
| 45 | 6.34 | 0.0696 | 0.2135 | 0.4322 | 0.0005 | 0.744 |
| 46 | 6.43 | 0.0555 | 0.1821 | 0.3720 | 0.0003 | 0.872 |
| 47 | 6.55 | 0.0393 | 0.1377 | 0.2844 | 0.0006 | 1.15 |
| 48 | 6.66 | 0.0583 | 0.1929 | 0.3965 | 0.0003 | 0.824 |
| 49 | 7.00 | 0.0539 | 0.1886 | 0.3903 | 0.0003 | 0.842 |
| 50 | 7.03 | 0.0642 | 0.2145 | 0.4441 | 0.0003 | 0.741 |
| 51 | 7.18 | 0.0655 | 0.2274 | 0.4744 | 0.0003 | 0.699 |
| 52 | 7.19 | 0.0566 | 0.1829 | 0.3740 | 0.0005 | 0.868 |
| 53 | 7.24 | 0.0815 | 0.2617 | 0.5392 | 0.0006 | 0.607 |
| 54 | 7.38 | 0.0812 | 0.2611 | 0.5335 | 0.0003 | 0.609 |
| 55 | 7.66 | 0.0594 | 0.1848 | 0.3802 | 0.0003 | 0.860 |
| 56 | 7.82 | 0.0824 | 0.2635 | 0.5462 | 0.0017 | 0.600 |
| 57 | 7.84 | 0.0753 | 0.2305 | 0.4728 | 0.0027 | 0.682 |
| 58 | 8.12 | 0.0803 | 0.2545 | 0.5289 | 0.0011 | 0.623 |
| 59 | 8.36 | 0.1032 | 0.2882 | 0.5797 | 0.0006 | 0.551 |
| 60 | 8.38 | 0.0884 | 0.2409 | 0.4838 | 0.0001 | 0.661 |
| 61 | 8.60 | 0.1156 | 0.3220 | 0.6498 | 0.0001 | 0.494 |
| 62 | 8.63 | 0.1121 | 0.2993 | 0.5980 | 0.0007 | 0.530 |
| 63 | 8.65 | 0.1318 | 0.3943 | 0.8035 | 0.0012 | 0.402 |
| 64 | 8.90 | 0.1344 | 0.3808 | 0.7744 | 0.0002 | 0.418 |
| 65 | 9.34 | 0.1584 | 0.5043 | 1.0614 | 0.0016 | 0.315 |
| 66 | 9.37 | 0.1768 | 0.5314 | 1.1023 | 0.0013 | 0.299 |
| 67 | 9.62 | 0.1425 | 0.4115 | 0.8461 | 0.0053 | 0.382 |
| 68 | 9.64 | 0.1348 | 0.4013 | 0.8319 | 0.0010 | 0.396 |
| 69 | 9.69 | 0.1722 | 0.5465 | 1.1534 | 0.0023 | 0.290 |
| 70 | 9.69 | 0.1656 | 0.4978 | 1.0350 | 0.0007 | 0.319 |
| 71 | 9.82 | 0.1750 | 0.6009 | 1.2894 | 0.0025 | 0.264 |
| 72 | 10.49 | 0.1874 | 0.4777 | 0.9530 | 0.0024 | 0.332 |
| 73 | 10.51 | 0.1814 | 0.4614 | 0.9183 | 0.0003 | 0.345 |
| 74 | 11.40 | 0.2612 | 0.6444 | 1.2704 | 0.0051 | 0.245 |
| 75 | 11.74 | 0.2465 | 0.6883 | 1.3835 | 0.0058 | 0.229 |
| 76 | 12.87 | 0.1467 | 0.5263 | 1.0904 | 0.0010 | 0.302 |
| 77 | 14.44 | 0.2309 | 0.5372 | 1.0405 | 0.0112 | 0.290 |
| 78 | 14.77 | 0.1883 | 0.4133 | 0.8010 | 0.0000 | 0.385 |
| 79 | 15.26 | 0.2277 | 0.5035 | 0.9731 | 0.0007 | 0.316 |
| 80 | 15.41 | 0.1967 | 0.4277 | 0.8178 | 0.0006 | 0.372 |
| 81 | 15.42 | 0.1807 | 0.3657 | 0.6963 | 0.0039 | 0.431 |
| 82 | 15.76 | 0.1174 | 0.2459 | 0.4711 | 0.0055 | 0.633 |
| 83 | 15.83 | 0.1219 | 0.2520 | 0.4804 | 0.0070 | 0.615 |
| 84 | 15.85 | 0.1628 | 0.3402 | 0.6514 | 0.0046 | 0.462 |
| 85 | 16.19 | 0.1891 | 0.3738 | 0.7072 | 0.0008 | 0.425 |
| 86 | 16.29 | 0.1413 | 0.2799 | 0.5306 | 0.0043 | 0.560 |
| 87 | 16.44 | 0.1653 | 0.3116 | 0.5832 | 0.0037 | 0.505 |
| 88 | 16.46 | 0.1843 | 0.3454 | 0.6459 | 0.0094 | 0.449 |
| 89 | 16.92 | 0.1606 | 0.2971 | 0.5528 | 0.0021 | 0.532 |
| 90 | 17.14 | 0.1921 | 0.3313 | 0.6063 | 0.0103 | 0.466 |
| 91 | 17.17 | 0.1527 | 0.2850 | 0.5297 | 0.0005 | 0.558 |
| 92 | 17.29 | 0.1572 | 0.3070 | 0.5752 | 0.0009 | 0.517 |
| 93 | 17.58 | 0.1933 | 0.3493 | 0.6438 | 0.0006 | 0.455 |
| 94 | 17.72 | 0.1487 | 0.2753 | 0.5096 | 0.0005 | 0.577 |
| 95 | 17.78 | 0.2006 | 0.3560 | 0.6533 | 0.0028 | 0.444 |
| 96 | 18.85 | 0.3325 | 0.5657 | 1.0246 | 0.0004 | 0.281 |
| 97 | 19.48 | 0.2702 | 0.4576 | 0.8264 | 0.0043 | 0.345 |
| 98 | 19.67 | 0.4216 | 0.6784 | 1.2102 | 0.0010 | 0.234 |
| 99 | 20.19 | 0.0525 | 0.1030 | 0.1915 | 0.0150 | 1.35 |
| 100 | 20.29 | 0.0774 | 0.1354 | 0.2453 | 0.0111 | 1.09 |
| 101 | 21.03 | 0.0282 | 0.0520 | 0.0951 | 0.0128 | 2.46 |
| 102 | 21.80 | 0.0361 | 0.0663 | 0.1209 | 0.0243 | 1.76 |

Over the whole mesh at 300 K, with the branches numbered by frequency and the means weighted by heat capacity:

| Branch | Mean THz | Heat capacity (kJ/(m³ K)) | Mean speed (km/s) | Mean width (THz) | Particle conductivity (mW/(m K)) |
| --- | --- | --- | --- | --- | --- |
| 1 | 1.25 | 30.4 | 1.536 | 0.0248 | 346.0 |
| 2 | 1.46 | 30.4 | 1.810 | 0.0300 | 394.9 |
| 3 | 1.65 | 30.3 | 1.620 | 0.0357 | 247.9 |
| 4 | 1.81 | 30.5 | 1.497 | 0.0403 | 140.6 |
| 5 | 2.01 | 30.5 | 1.171 | 0.0459 | 66.2 |
| 6 | 2.15 | 30.4 | 1.239 | 0.0494 | 66.2 |
| 7 | 2.31 | 30.4 | 1.136 | 0.0536 | 55.0 |
| 8 | 2.46 | 30.3 | 0.901 | 0.0616 | 29.6 |
| 9 | 2.59 | 30.3 | 0.815 | 0.0672 | 22.2 |
| 10 | 2.70 | 30.3 | 0.785 | 0.0677 | 18.0 |
| 11 | 2.83 | 30.2 | 0.687 | 0.0743 | 13.8 |
| 12 | 2.95 | 30.2 | 0.742 | 0.0811 | 13.6 |
| 13 | 3.09 | 30.1 | 0.572 | 0.0943 | 7.1 |
| 14 | 3.21 | 30.1 | 0.513 | 0.0971 | 5.8 |
| 15 | 3.30 | 30.0 | 0.543 | 0.0994 | 6.1 |
| 16 | 3.40 | 30.0 | 0.497 | 0.0989 | 5.4 |
| 17 | 3.50 | 29.9 | 0.521 | 0.1010 | 5.1 |
| 18 | 3.61 | 29.9 | 0.571 | 0.1026 | 6.0 |
| 19 | 3.71 | 29.9 | 0.566 | 0.1069 | 6.2 |
| 20 | 3.81 | 29.8 | 0.522 | 0.1119 | 5.2 |
| 21 | 3.93 | 29.7 | 0.625 | 0.1146 | 7.5 |
| 22 | 4.07 | 29.7 | 0.658 | 0.1186 | 7.6 |
| 23 | 4.22 | 29.6 | 0.639 | 0.1217 | 6.9 |
| 24 | 4.33 | 29.5 | 0.681 | 0.1188 | 8.0 |
| 25 | 4.46 | 29.5 | 0.632 | 0.1261 | 6.2 |
| 26 | 4.56 | 29.4 | 0.623 | 0.1319 | 6.0 |
| 27 | 4.65 | 29.4 | 0.536 | 0.1261 | 4.5 |
| 28 | 4.74 | 29.3 | 0.559 | 0.1298 | 4.4 |
| 29 | 4.83 | 29.3 | 0.548 | 0.1317 | 4.5 |
| 30 | 4.91 | 29.2 | 0.578 | 0.1280 | 5.5 |
| 31 | 5.01 | 29.1 | 0.505 | 0.1310 | 4.0 |
| 32 | 5.11 | 29.1 | 0.518 | 0.1337 | 3.7 |
| 33 | 5.20 | 29.0 | 0.562 | 0.1365 | 4.2 |
| 34 | 5.28 | 29.0 | 0.572 | 0.1442 | 4.2 |
| 35 | 5.38 | 28.9 | 0.624 | 0.1420 | 5.1 |
| 36 | 5.50 | 28.8 | 0.641 | 0.1511 | 5.4 |
| 37 | 5.60 | 28.8 | 0.621 | 0.1510 | 5.2 |
| 38 | 5.68 | 28.7 | 0.575 | 0.1576 | 3.9 |
| 39 | 5.77 | 28.6 | 0.496 | 0.1597 | 3.2 |
| 40 | 5.86 | 28.6 | 0.527 | 0.1626 | 3.0 |
| 41 | 5.95 | 28.5 | 0.571 | 0.1702 | 3.7 |
| 42 | 6.05 | 28.4 | 0.537 | 0.1735 | 3.0 |
| 43 | 6.16 | 28.4 | 0.542 | 0.1806 | 3.1 |
| 44 | 6.26 | 28.3 | 0.590 | 0.1847 | 3.7 |
| 45 | 6.38 | 28.2 | 0.546 | 0.1955 | 3.6 |
| 46 | 6.50 | 28.1 | 0.502 | 0.1891 | 2.6 |
| 47 | 6.62 | 28.0 | 0.538 | 0.1952 | 2.7 |
| 48 | 6.73 | 27.9 | 0.506 | 0.1986 | 2.4 |
| 49 | 6.85 | 27.8 | 0.447 | 0.2091 | 1.7 |
| 50 | 6.95 | 27.8 | 0.466 | 0.2216 | 1.8 |
| 51 | 7.05 | 27.7 | 0.453 | 0.2195 | 1.6 |
| 52 | 7.16 | 27.6 | 0.389 | 0.2170 | 1.3 |
| 53 | 7.27 | 27.5 | 0.380 | 0.2200 | 1.2 |
| 54 | 7.34 | 27.4 | 0.349 | 0.2378 | 0.9 |
| 55 | 7.49 | 27.3 | 0.432 | 0.2397 | 1.4 |
| 56 | 7.68 | 27.1 | 0.622 | 0.3069 | 2.2 |
| 57 | 7.86 | 27.0 | 0.617 | 0.2741 | 2.4 |
| 58 | 8.01 | 26.9 | 0.491 | 0.2742 | 1.5 |
| 59 | 8.25 | 26.6 | 0.579 | 0.2911 | 2.1 |
| 60 | 8.38 | 26.5 | 0.364 | 0.2724 | 0.9 |
| 61 | 8.49 | 26.4 | 0.457 | 0.2914 | 1.2 |
| 62 | 8.62 | 26.3 | 0.540 | 0.3022 | 1.6 |
| 63 | 8.74 | 26.2 | 0.607 | 0.3385 | 1.8 |
| 64 | 8.93 | 26.0 | 0.535 | 0.4043 | 1.2 |
| 65 | 9.13 | 25.8 | 0.660 | 0.4179 | 1.7 |
| 66 | 9.27 | 25.7 | 0.579 | 0.4436 | 1.3 |
| 67 | 9.40 | 25.5 | 0.553 | 0.4702 | 1.2 |
| 68 | 9.53 | 25.4 | 0.737 | 0.4689 | 1.8 |
| 69 | 9.70 | 25.3 | 0.650 | 0.5052 | 1.4 |
| 70 | 9.84 | 25.1 | 0.532 | 0.4947 | 0.9 |
| 71 | 10.06 | 24.9 | 0.725 | 0.5084 | 2.0 |
| 72 | 10.69 | 24.2 | 1.176 | 0.5109 | 4.2 |
| 73 | 10.90 | 24.0 | 1.026 | 0.5392 | 3.1 |
| 74 | 11.60 | 23.2 | 0.505 | 0.5848 | 0.7 |
| 75 | 11.83 | 23.0 | 0.256 | 0.6122 | 0.2 |
| 76 | 12.86 | 21.9 | 0.035 | 0.4320 | 0.0 |
| 77 | 14.47 | 20.0 | 0.271 | 0.5662 | 0.2 |
| 78 | 14.95 | 19.5 | 0.342 | 0.3944 | 0.4 |
| 79 | 15.25 | 19.1 | 0.299 | 0.4671 | 0.3 |
| 80 | 15.35 | 19.0 | 0.306 | 0.4075 | 0.3 |
| 81 | 15.48 | 18.9 | 0.496 | 0.3595 | 1.0 |
| 82 | 15.65 | 18.7 | 0.455 | 0.3262 | 0.8 |
| 83 | 15.78 | 18.5 | 0.498 | 0.3480 | 0.9 |
| 84 | 15.91 | 18.4 | 0.649 | 0.2962 | 1.8 |
| 85 | 16.08 | 18.2 | 0.791 | 0.3052 | 2.3 |
| 86 | 16.34 | 17.9 | 0.729 | 0.3252 | 2.3 |
| 87 | 16.52 | 17.7 | 0.728 | 0.3379 | 2.0 |
| 88 | 16.71 | 17.5 | 0.594 | 0.3509 | 1.3 |
| 89 | 16.93 | 17.2 | 0.567 | 0.3733 | 1.1 |
| 90 | 17.07 | 17.1 | 0.550 | 0.3940 | 0.9 |
| 91 | 17.21 | 16.9 | 0.559 | 0.3673 | 1.0 |
| 92 | 17.40 | 16.7 | 0.467 | 0.3446 | 0.7 |
| 93 | 17.54 | 16.6 | 0.349 | 0.3549 | 0.4 |
| 94 | 17.89 | 16.2 | 0.378 | 0.3027 | 0.5 |
| 95 | 18.00 | 16.1 | 0.357 | 0.2723 | 0.5 |
| 96 | 19.00 | 15.0 | 0.881 | 0.5403 | 1.4 |
| 97 | 19.34 | 14.6 | 0.703 | 0.5388 | 0.9 |
| 98 | 19.56 | 14.4 | 0.549 | 0.4483 | 0.6 |
| 99 | 20.32 | 13.6 | 0.374 | 0.1218 | 1.0 |
| 100 | 20.45 | 13.5 | 0.383 | 0.1257 | 1.0 |
| 101 | 21.26 | 12.7 | 0.596 | 0.0800 | 3.8 |
| 102 | 21.86 | 12.1 | 0.362 | 0.1017 | 1.0 |

The heat capacity comes to 2.58 MJ/(m³ K), and the last column to 1.66 W/(m K). The mean mode moves at 0.63 km/s and has a width of 0.23 THz, against a mean spacing between branches of 21.98/102 = 0.22 THz. Weighted by the particle conductivity, the median speed is 2.07 km/s, the median lifetime 6.3 ps and the median mean free path 15 nm.

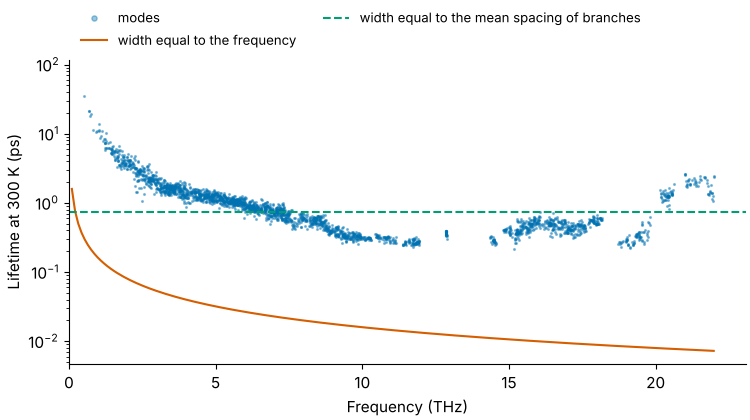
The lifetimes at 300 K of 2,500 modes of F1, picked at random from the mesh's distinct wave vectors. Modes below the dashed line overlap their neighbours, as do some above it where branches crowd. Below the solid line a mode would hardly oscillate, and none of those drawn lies there.

### The conductivity

Conductivities are in W/(m K). x, y and z are the Cartesian axes in which the conventional cell's unit vectors are a = (1.000, 0.003, −0.005), b = (−0.029, 1.000, −0.012), c = (−0.051, −0.282, 0.958).

| T (K) | xx | yy | zz | yz | xz | xy | Mean as particles | Mean between branches | Mean in total | Width ÷ frequency, capped at 100%, mean by heat capacity |
| --- | --- | --- | --- | --- | --- | --- | --- | --- | --- | --- |
| 50 | 17.359 | 16.931 | 21.046 | 2.571 | 3.422 | −0.867 | 18.391 | 0.054 | 18.445 | 0.2% |
| 100 | 6.060 | 5.896 | 7.048 | 0.742 | 1.147 | −0.289 | 6.119 | 0.215 | 6.335 | 0.8% |
| 150 | 3.789 | 3.725 | 4.371 | 0.417 | 0.716 | −0.174 | 3.611 | 0.350 | 3.962 | 1.4% |
| 200 | 2.885 | 2.860 | 3.328 | 0.292 | 0.551 | −0.129 | 2.579 | 0.445 | 3.024 | 1.9% |
| 300 | 2.106 | 2.111 | 2.442 | 0.188 | 0.410 | −0.089 | 1.660 | 0.559 | 2.220 | 2.9% |
| 400 | 1.751 | 1.764 | 2.042 | 0.141 | 0.342 | −0.071 | 1.232 | 0.620 | 1.852 | 3.9% |
| 500 | 1.543 | 1.561 | 1.807 | 0.115 | 0.300 | −0.061 | 0.982 | 0.655 | 1.637 | 4.9% |
| 600 | 1.405 | 1.425 | 1.651 | 0.098 | 0.269 | −0.054 | 0.817 | 0.677 | 1.494 | 5.9% |
| 750 | 1.268 | 1.289 | 1.493 | 0.081 | 0.235 | −0.047 | 0.653 | 0.697 | 1.350 | 7.4% |
| 900 | 1.176 | 1.197 | 1.385 | 0.071 | 0.210 | −0.043 | 0.544 | 0.709 | 1.252 | 8.8% |

At 300 K the principal values are 1.74, 2.18 and 2.74, and the terms between branches give 25% of the mean. From 300 to 600 K the mean goes as T to the power −0.57, where particles with a classical heat capacity would give −1. The value at 50 K hangs on few modes, and is the least sure.

With the heat capacity C, the mean conductivity gives the diffusivity κ/C, which sets how fast a change of temperature spreads, and the effusivity √(κC), which sets how much heat a surface takes up.

| T (K) | κ (W/(m K)) | C (MJ/(m³ K)) | Diffusivity (mm²/s) | Effusivity (W √s/(m² K)) |
| --- | --- | --- | --- | --- |
| 100 | 6.33 | 1.30 | 4.88 | 2870 |
| 300 | 2.22 | 2.58 | 0.862 | 2390 |
| 600 | 1.49 | 2.96 | 0.504 | 2100 |

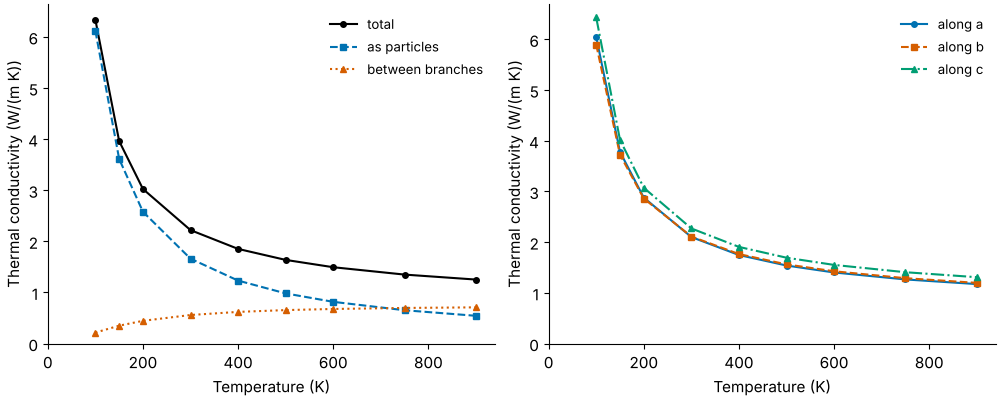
The lattice's thermal conductivity of F1, from the first run (on a mesh, with Lorentzian lines), as the mean over directions with its two parts (left), and in total along the conventional cell's axes (right).

### Which phonons carry it

| Frequency (THz) | Particle conductivity at 300 K (mW/(m K)) |
| --- | --- |
| 0.00 to 1.10 | 612.7 |
| 1.10 to 2.20 | 639.4 |
| 2.20 to 3.30 | 177.0 |
| 3.30 to 4.40 | 61.7 |
| 4.40 to 5.50 | 55.5 |
| 5.50 to 6.59 | 38.1 |
| 6.59 to 7.69 | 15.5 |
| 7.69 to 8.79 | 12.0 |
| 8.79 to 9.89 | 10.4 |
| 9.89 to 10.99 | 7.9 |
| 10.99 to 12.09 | 1.9 |
| 12.09 to 13.19 | 0.0 |
| 13.19 to 14.29 | 0.0 |
| 14.29 to 15.39 | 1.1 |
| 15.39 to 16.49 | 9.8 |
| 16.49 to 17.59 | 6.7 |
| 17.59 to 18.69 | 1.1 |
| 18.69 to 19.78 | 2.9 |
| 19.78 to 20.88 | 2.0 |
| 20.88 to 21.98 | 4.8 |

| Mean free path up to (nm) | Share of the particle conductivity |
| --- | --- |
| 0.24 | 0.7% |
| 0.48 | 3.5% |
| 0.96 | 9.0% |
| 1.9 | 15.6% |
| 3.9 | 21.9% |
| 7.7 | 35.3% |
| 15 | 52.3% |
| 31 | 69.3% |
| 62 | 90.0% |
| 124 | 96.0% |

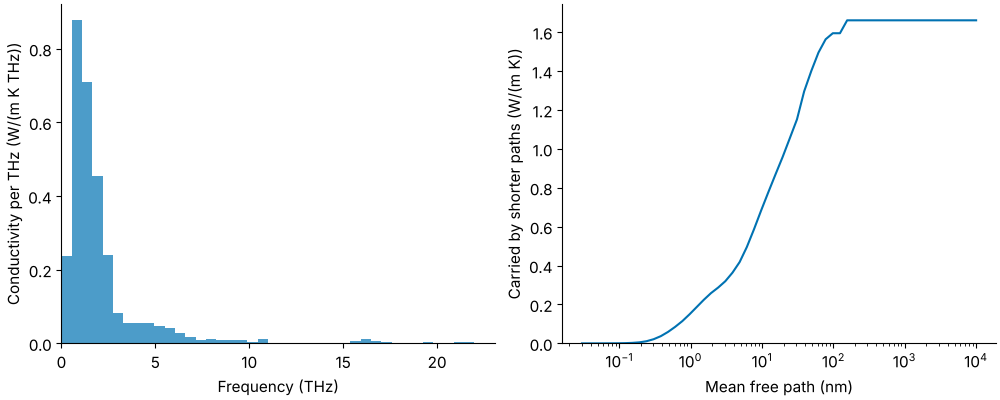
Which phonons of F1 carry the particle part of the conductivity at 300 K, by frequency (left) and accumulated over mean free path (right). Half of it comes from under 1.4 THz, and half from paths shorter than 15 nm.

Walls a distance L apart add a rate of about v/L to each mode. This is the mean conductivity with them, taking the terms between branches as unchanged, beside that of an isotopically pure crystal.

| T (K) | Large crystal | L = 10 nm | L = 30 nm | L = 100 nm | L = 1,000 nm | No isotopes |
| --- | --- | --- | --- | --- | --- | --- |
| 100 | 6.33 | 1.48 | 2.46 | 3.81 | 5.76 | 6.41 |
| 300 | 2.22 | 1.33 | 1.65 | 1.94 | 2.18 | 2.23 |
| 600 | 1.49 | 1.17 | 1.31 | 1.42 | 1.48 | 1.50 |

### Convergence

At 300 K, as means over directions in W/(m K):

| Run | Wave vectors | Range of the constants (Å) | As particles | Between branches | Total |
| --- | --- | --- | --- | --- | --- |
| Main | 144 | 5.07 | 1.660 | 0.559 | 2.220 |
| Coarser mesh | 72 | 5.07 | 1.494 | 0.573 | 2.067 |
| Coarser mesh and shorter range | 72 | 4.15 | 1.267 | 0.581 | 1.848 |

The bar below also uses the test against r²SCAN+rVV10 that was made for the thermal expansion, in which the potential's harmonic forces were 0.96 times DFT's, and its anharmonic ones 0.98 times.

The runs' differences give an error bar on the mean at 300 K. Where the finer mesh gives more, what a mesh misses is taken to go as its spacing. The particle part goes as the harmonic constants to the power 3.5, over the square of the cubic ones, and the coherence roughly as the root of the harmonic ones. Scaling each set to match DFT's forces gives the last two rows.

| Source | Arithmetic | Change (W/(m K)) |
| --- | --- | --- |
| Mesh, carried on to an endless one | (2.220 − 2.067)/(∛(144/72) − 1) | 0.589 |
| Range of the constants | 1.848 − 2.067 | −0.219 |
| The potential against DFT, in the particle part | 1.660 × (0.98²/0.96^3.5 − 1) | 0.179 |
| The potential against DFT, in the coherence | 0.559 × (1/√0.96 − 1) | 0.012 |

The root of the sum of their squares is 0.654 W/(m K).

A finite mesh misses the longest sound waves, and relaxation times treat collisions that keep the crystal momentum as if they resisted the flow. Both tend to make the value too low, and leaving out four-phonon scattering and defects makes it too high.

## The polymorph's values

At 300 K the mean is 2.2 ± 0.7 W/(m K). That bar is the mean's alone, and covers the mesh and the range of the third-order constants, and the potential's difference from DFT. It doesn't cover the harmonic supercell's size, four-phonon scattering, the shift of frequencies with temperature or defects, which may matter more.

At 300 K F1 conducts 2.10, 2.11 and 2.27 W/(m K) along its conventional axes a, b and c. Half of its particle part comes from mean free paths under 15 nm, and grains of 30 nm would bring the mean down to 1.65 W/(m K).

The potential has no spins, so magnetic order, its heat capacity and its coupling to the lattice are left out. For Co in F1 42% of the rms force isn't harmonic at 600 K, so that element's motion is rough from there. No separate long-range electric term is added to the phonons, so the splitting of longitudinal from transverse optical modes is missing at Γ and rough near it. The values are for a perfect crystal, and assume that the phase survives at each temperature.


